# The orderings of TbNd2Zr3 on framework F2

TbNd2Zr3 is treated as an alloy, with no charges. This lists ways in which its elements can be arranged on one framework, each relaxed, atoms and cell together. These energies come from a learned interatomic potential, not from DFT, and are for static structures at zero pressure.

Framework F2 was taken from state S393. In its cell of 48 atoms, Zr, Nd and Tb share sites, which gives 23717177328413240100 arrangements. With the shared sites taken as alike it has space group Pmm2, and 8 symmetry operations map the cell on itself. 1773 distinct ones were relaxed. A lattice cluster expansion proposed most of them, by importance sampling, but every energy is the potential's own. In 19 the atoms left the framework as they relaxed.

The mean cell, in Å and degrees: a 6.243, b 6.239, c 36.800, α 90.0, β 90.0, γ 115.9
Every site is shared.
The shared sites:
1 0.272 0.772 0.466
2 0.775 0.774 0.421
3 0.525 0.521 0.258
4 0.775 0.775 0.337
5 0.526 0.027 0.131
6 0.775 0.776 0.177
7 0.524 0.525 0.005
8 0.525 0.025 0.046
9 0.523 0.022 0.292
10 0.274 0.774 0.376
11 0.524 0.525 0.092
12 0.275 0.774 0.211
13 0.275 0.775 0.962
14 0.774 0.775 0.924
15 0.523 0.522 0.758
16 0.771 0.774 0.838
17 0.522 0.022 0.629
18 0.773 0.771 0.675
19 0.774 0.771 0.506
20 0.521 0.022 0.546
21 0.522 0.022 0.791
22 0.274 0.774 0.876
23 0.523 0.523 0.589
24 0.272 0.771 0.709
25 0.773 0.273 0.466
26 0.274 0.274 0.421
27 0.022 0.026 0.258
28 0.275 0.274 0.338
29 0.025 0.524 0.130
30 0.274 0.273 0.177
31 0.025 0.024 0.005
32 0.024 0.524 0.045
33 0.024 0.525 0.292
34 0.774 0.275 0.376
35 0.026 0.026 0.093
36 0.774 0.274 0.210
37 0.775 0.275 0.963
38 0.274 0.275 0.923
39 0.022 0.024 0.758
40 0.276 0.270 0.838
41 0.022 0.521 0.630
42 0.271 0.272 0.675
43 0.269 0.274 0.506
44 0.023 0.524 0.547
45 0.023 0.523 0.792
46 0.774 0.272 0.877
47 0.022 0.022 0.589
48 0.772 0.272 0.709

Each line gives the elements on the shared sites in that order, the space group before relaxing if it isn't P1, the number of arrangements that symmetry makes the same as this one, the relaxed volume in Å³/atom, and the energy in meV per atom above the lowest state of TbNd2Zr3 that the search found. These are the 100 lowest of the 1773, in no order.

Nd Nd Zr Zr Zr Zr Nd Nd Zr Tb Tb Zr Nd Nd Zr Zr Zr Zr Nd Nd Zr Tb Tb Zr Tb Nd Zr Zr Zr Zr Nd Nd Zr Tb Nd Zr Nd Nd Zr Zr Zr Zr Nd Nd Zr Tb Tb Zr, Cm, ×4, 27.09, +17.0
Tb Nd Zr Zr Zr Zr Nd Nd Zr Tb Nd Zr Nd Nd Zr Zr Zr Zr Nd Nd Zr Tb Tb Zr Nd Nd Zr Zr Zr Zr Nd Tb Zr Tb Nd Zr Nd Nd Zr Zr Zr Zr Nd Nd Zr Tb Tb Zr, Cm, ×4, 27.10, +18.6
Nd Nd Zr Zr Zr Zr Nd Tb Zr Tb Nd Zr Nd Nd Zr Zr Zr Zr Nd Nd Zr Tb Tb Zr Nd Nd Zr Zr Zr Zr Nd Nd Zr Nd Tb Zr Nd Tb Zr Zr Zr Zr Nd Nd Zr Tb Tb Zr, ×8, 27.09, +18.2
Nd Nd Zr Zr Zr Zr Nd Nd Zr Tb Nd Zr Nd Tb Zr Zr Zr Zr Nd Nd Zr Tb Tb Zr Nd Nd Zr Zr Zr Zr Nd Nd Zr Tb Nd Zr Nd Tb Zr Zr Zr Zr Nd Nd Zr Tb Tb Zr, Pmm2, ×1, 27.08, +16.4
Nd Nd Zr Zr Zr Zr Nd Tb Zr Tb Tb Zr Nd Nd Zr Zr Zr Zr Nd Nd Zr Nd Tb Zr Tb Nd Zr Zr Zr Zr Nd Nd Zr Tb Tb Zr Nd Nd Zr Zr Zr Zr Nd Nd Zr Tb Nd Zr, ×8, 27.09, +18.8
Nd Nd Zr Zr Zr Zr Tb Tb Zr Tb Tb Zr Nd Nd Zr Zr Zr Zr Nd Nd Zr Nd Tb Zr Nd Nd Zr Zr Zr Zr Nd Tb Zr Nd Tb Zr Nd Nd Zr Zr Zr Zr Nd Nd Zr Nd Tb Zr, Cm, ×4, 27.09, +18.2
Nd Nd Zr Zr Zr Zr Nd Tb Zr Tb Tb Zr Nd Nd Zr Zr Zr Zr Nd Nd Zr Nd Tb Zr Nd Nd Zr Zr Zr Zr Nd Tb Zr Tb Tb Zr Nd Nd Zr Zr Zr Zr Nd Nd Zr Tb Nd Zr, Cm, ×4, 27.09, +17.4
Nd Nd Zr Zr Zr Zr Nd Tb Zr Nd Tb Zr Nd Nd Zr Zr Zr Zr Nd Nd Zr Tb Tb Zr Nd Nd Zr Zr Zr Zr Nd Nd Zr Tb Tb Zr Nd Nd Zr Zr Zr Zr Nd Nd Zr Tb Tb Zr, Cm, ×4, 27.08, +16.2
Nd Nd Zr Zr Zr Zr Nd Nd Zr Tb Nd Zr Nd Tb Zr Zr Zr Zr Nd Nd Zr Nd Tb Zr Nd Nd Zr Zr Zr Zr Nd Nd Zr Tb Tb Zr Nd Nd Zr Zr Zr Zr Nd Tb Zr Tb Tb Zr, ×8, 27.09, +18.9
Nd Nd Zr Zr Zr Zr Nd Nd Zr Tb Nd Zr Nd Nd Zr Zr Zr Zr Nd Nd Zr Nd Tb Zr Tb Nd Zr Zr Zr Zr Nd Nd Zr Tb Tb Zr Nd Tb Zr Zr Zr Zr Nd Nd Zr Tb Tb Zr, ×8, 27.09, +18.9
Nd Nd Zr Zr Zr Zr Nd Nd Zr Nd Nd Zr Nd Tb Zr Zr Zr Zr Nd Tb Zr Tb Tb Zr Nd Nd Zr Zr Zr Zr Nd Nd Zr Nd Tb Zr Nd Tb Zr Zr Zr Zr Nd Nd Zr Tb Tb Zr, P2, ×4, 27.09, +18.8
Nd Nd Zr Zr Zr Zr Nd Nd Zr Tb Tb Zr Nd Tb Zr Zr Zr Zr Nd Nd Zr Nd Tb Zr Nd Nd Zr Zr Zr Zr Nd Nd Zr Tb Tb Zr Nd Nd Zr Zr Zr Zr Nd Nd Zr Tb Tb Zr, P2, ×4, 27.09, +16.6
Nd Nd Zr Zr Zr Zr Nd Nd Zr Tb Tb Zr Nd Nd Zr Zr Zr Zr Nd Nd Zr Tb Zr Zr Nd Nd Zr Zr Zr Zr Nd Nd Zr Tb Tb Zr Nd Nd Zr Tb Zr Zr Nd Nd Zr Tb Tb Zr, Cm, ×4, 27.02, +19.1
Nd Nd Zr Zr Zr Zr Nd Nd Zr Tb Tb Zr Nd Nd Zr Zr Zr Zr Nd Nd Zr Tb Tb Zr Nd Nd Zr Zr Zr Zr Nd Nd Zr Tb Nd Zr Nd Nd Zr Zr Zr Zr Nd Tb Zr Tb Tb Zr, P2, ×4, 27.08, +16.9
Nd Nd Zr Zr Zr Zr Nd Tb Zr Nd Tb Zr Nd Nd Zr Zr Zr Zr Nd Nd Zr Nd Tb Zr Nd Nd Zr Zr Zr Zr Nd Nd Zr Tb Tb Zr Nd Nd Zr Zr Zr Zr Tb Nd Zr Tb Tb Zr, ×8, 27.08, +18.9
Nd Nd Zr Zr Zr Zr Nd Tb Zr Nd Tb Zr Nd Nd Zr Zr Zr Zr Nd Nd Zr Tb Tb Zr Nd Nd Zr Zr Zr Zr Nd Tb Zr Nd Tb Zr Tb Nd Zr Zr Zr Zr Nd Nd Zr Nd Tb Zr, Cmm2, ×2, 27.09, +19.1
Nd Nd Zr Zr Zr Zr Nd Nd Zr Tb Tb Zr Nd Nd Zr Zr Zr Zr Nd Nd Zr Tb Tb Zr Nd Nd Zr Zr Zr Zr Nd Nd Zr Tb Tb Zr Nd Nd Zr Zr Zr Zr Nd Nd Zr Tb Tb Zr, Pmm2, ×1, 27.08, +14.6
Nd Nd Zr Zr Zr Zr Nd Tb Zr Tb Tb Zr Nd Nd Zr Zr Zr Zr Nd Nd Zr Nd Tb Zr Nd Nd Zr Zr Zr Zr Nd Tb Zr Tb Tb Zr Nd Nd Zr Zr Zr Zr Nd Nd Zr Nd Tb Zr, Pmm2, ×1, 27.09, +16.4
Nd Nd Zr Zr Zr Zr Tb Nd Zr Tb Tb Zr Nd Tb Zr Zr Zr Zr Nd Nd Zr Nd Tb Zr Nd Nd Zr Zr Zr Zr Nd Nd Zr Tb Tb Zr Nd Nd Zr Zr Zr Zr Nd Nd Zr Nd Tb Zr, Cm, ×4, 27.10, +19.0
Tb Tb Zr Zr Zr Zr Nd Nd Zr Tb Tb Zr Nd Nd Zr Zr Zr Zr Nd Nd Zr Tb Nd Zr Nd Nd Zr Zr Zr Zr Nd Nd Zr Tb Tb Zr Nd Nd Zr Zr Zr Zr Nd Nd Zr Nd Tb Zr, ×8, 27.09, +19.0
Nd Tb Zr Zr Zr Zr Nd Nd Zr Tb Tb Zr Nd Nd Zr Zr Zr Zr Nd Nd Zr Nd Tb Zr Nd Nd Zr Zr Zr Zr Nd Nd Zr Tb Tb Zr Nd Nd Zr Zr Zr Zr Nd Nd Zr Tb Tb Zr, P2, ×4, 27.09, +16.7
Nd Nd Zr Zr Zr Zr Nd Tb Zr Tb Tb Zr Nd Nd Zr Zr Zr Zr Tb Nd Zr Nd Tb Zr Nd Nd Zr Zr Zr Zr Nd Nd Zr Tb Tb Zr Nd Nd Zr Zr Zr Zr Nd Nd Zr Nd Tb Zr, Cm, ×4, 27.09, +18.3
Nd Nd Zr Zr Zr Zr Nd Tb Zr Tb Tb Zr Nd Nd Zr Zr Zr Zr Nd Nd Zr Tb Nd Zr Nd Nd Zr Zr Zr Zr Nd Nd Zr Tb Tb Zr Nd Nd Zr Zr Zr Zr Nd Nd Zr Tb Tb Zr, P2, ×4, 27.09, +16.6
Nd Nd Zr Zr Zr Zr Tb Tb Zr Nd Tb Zr Nd Nd Zr Zr Zr Zr Nd Nd Zr Nd Tb Zr Nd Nd Zr Zr Zr Zr Tb Tb Zr Nd Tb Zr Nd Nd Zr Zr Zr Zr Nd Nd Zr Nd Tb Zr, Pmm2, ×1, 27.09, +19.1
Tb Nd Zr Zr Zr Zr Nd Nd Zr Tb Nd Zr Tb Nd Zr Zr Zr Zr Nd Nd Zr Tb Tb Zr Nd Nd Zr Zr Zr Zr Nd Nd Zr Tb Nd Zr Nd Nd Zr Zr Zr Zr Nd Nd Zr Tb Tb Zr, Cmm2, ×2, 27.10, +19.1
Nd Nd Zr Zr Zr Zr Nd Nd Zr Tb Nd Zr Nd Nd Zr Zr Zr Zr Nd Nd Zr Tb Tb Zr Nd Nd Zr Zr Zr Zr Nd Tb Zr Tb Tb Zr Nd Nd Zr Zr Zr Zr Nd Nd Zr Tb Tb Zr, P2, ×4, 27.09, +16.6
Nd Nd Zr Zr Zr Zr Nd Nd Zr Nd Tb Zr Nd Tb Zr Zr Zr Zr Nd Nd Zr Tb Tb Zr Nd Nd Zr Zr Zr Zr Nd Tb Zr Nd Tb Zr Nd Nd Zr Zr Zr Zr Nd Nd Zr Tb Tb Zr, Cm, ×4, 27.08, +17.3
Nd Nd Zr Zr Zr Zr Nd Tb Zr Tb Tb Zr Nd Nd Zr Zr Zr Zr Nd Nd Zr Tb Tb Zr Nd Nd Zr Zr Zr Zr Tb Nd Zr Nd Tb Zr Nd Nd Zr Zr Zr Zr Nd Nd Zr Nd Tb Zr, ×8, 27.09, +18.5
Tb Nd Zr Zr Zr Zr Nd Nd Zr Tb Tb Zr Nd Nd Zr Zr Zr Zr Nd Nd Zr Tb Tb Zr Tb Nd Zr Zr Zr Zr Nd Nd Zr Tb Nd Zr Nd Nd Zr Zr Zr Zr Nd Nd Zr Nd Tb Zr, Cm, ×4, 27.10, +18.9
Nd Nd Zr Zr Zr Zr Nd Tb Zr Nd Tb Zr Nd Nd Zr Zr Zr Zr Nd Nd Zr Tb Tb Zr Nd Nd Zr Zr Zr Zr Nd Tb Zr Tb Tb Zr Nd Nd Zr Zr Zr Zr Nd Nd Zr Nd Tb Zr, Cmm2, ×2, 27.08, +17.0
Nd Nd Zr Zr Zr Zr Nd Nd Zr Tb Tb Zr Nd Nd Zr Zr Zr Zr Tb Nd Zr Tb Tb Zr Nd Nd Zr Zr Zr Zr Nd Nd Zr Tb Tb Zr Nd Nd Zr Zr Zr Zr Nd Nd Zr Tb Nd Zr, Cm, ×4, 27.09, +17.9
Nd Tb Zr Zr Zr Zr Nd Tb Zr Tb Nd Zr Nd Nd Zr Zr Zr Zr Nd Nd Zr Tb Tb Zr Nd Nd Zr Zr Zr Zr Nd Nd Zr Tb Nd Zr Nd Nd Zr Zr Zr Zr Nd Nd Zr Tb Tb Zr, Cm, ×4, 27.10, +18.4
Nd Nd Zr Zr Zr Zr Nd Tb Zr Nd Tb Zr Nd Nd Zr Zr Zr Zr Nd Nd Zr Tb Tb Zr Tb Nd Zr Zr Zr Zr Nd Nd Zr Tb Tb Zr Nd Nd Zr Zr Zr Zr Nd Nd Zr Nd Tb Zr, Cm, ×4, 27.09, +18.5
Nd Nd Zr Zr Zr Zr Nd Nd Zr Tb Tb Zr Nd Nd Zr Zr Zr Zr Nd Nd Zr Tb Nd Zr Nd Nd Zr Zr Zr Zr Nd Nd Zr Tb Tb Zr Nd Tb Zr Zr Zr Zr Nd Nd Zr Tb Tb Zr, Cm, ×4, 27.09, +16.6
Nd Nd Zr Zr Zr Zr Nd Nd Zr Tb Nd Zr Nd Tb Zr Zr Zr Zr Nd Nd Zr Tb Tb Zr Nd Nd Zr Zr Zr Zr Nd Nd Zr Nd Nd Zr Nd Tb Zr Zr Zr Zr Nd Tb Zr Tb Tb Zr, Cm, ×4, 27.09, +18.7
Nd Nd Zr Zr Zr Zr Nd Nd Zr Tb Tb Zr Tb Nd Zr Zr Zr Zr Nd Nd Zr Tb Tb Zr Nd Nd Zr Zr Zr Zr Nd Nd Zr Nd Tb Zr Nd Nd Zr Zr Zr Zr Nd Nd Zr Tb Tb Zr, Cmm2, ×2, 27.09, +17.3
Nd Nd Zr Zr Zr Zr Tb Nd Zr Tb Nd Zr Nd Nd Zr Zr Zr Zr Nd Nd Zr Tb Tb Zr Nd Nd Zr Zr Zr Zr Nd Nd Zr Tb Tb Zr Nd Nd Zr Zr Zr Zr Nd Nd Zr Tb Tb Zr, Cmm2, ×2, 27.09, +17.4
Nd Nd Zr Zr Zr Zr Nd Nd Zr Tb Tb Zr Nd Nd Zr Zr Zr Zr Nd Nd Zr Nd Tb Zr Tb Nd Zr Zr Zr Zr Nd Nd Zr Tb Tb Zr Nd Tb Zr Zr Zr Zr Nd Nd Zr Nd Tb Zr, P2, ×4, 27.10, +18.6
Nd Nd Zr Zr Zr Zr Nd Tb Zr Nd Tb Zr Nd Nd Zr Zr Zr Zr Nd Nd Zr Tb Tb Zr Nd Nd Zr Zr Zr Zr Nd Tb Zr Nd Tb Zr Nd Nd Zr Zr Zr Zr Nd Nd Zr Tb Tb Zr, Pmm2, ×1, 27.08, +16.6
Tb Nd Zr Zr Zr Zr Nd Nd Zr Nd Tb Zr Nd Nd Zr Zr Zr Zr Nd Nd Zr Nd Tb Zr Tb Nd Zr Zr Zr Zr Nd Nd Zr Tb Tb Zr Nd Nd Zr Zr Zr Zr Nd Nd Zr Tb Tb Zr, Cmm2, ×2, 27.10, +19.0
Nd Nd Zr Zr Zr Zr Nd Nd Zr Tb Tb Zr Nd Tb Zr Zr Zr Zr Nd Nd Zr Tb Tb Zr Nd Nd Zr Zr Zr Zr Nd Nd Zr Nd Nd Zr Nd Tb Zr Zr Zr Zr Nd Nd Zr Tb Tb Zr, Cm, ×4, 27.08, +17.0
Nd Nd Zr Zr Zr Zr Tb Nd Zr Tb Tb Zr Nd Nd Zr Zr Zr Zr Nd Nd Zr Tb Tb Zr Nd Nd Zr Zr Zr Zr Nd Nd Zr Tb Nd Zr Nd Nd Zr Zr Zr Zr Nd Nd Zr Tb Tb Zr, Cmm2, ×2, 27.08, +17.3
Nd Nd Zr Zr Zr Zr Nd Nd Zr Tb Tb Zr Nd Nd Zr Zr Zr Zr Nd Nd Zr Tb Tb Zr Nd Nd Zr Zr Zr Zr Nd Nd Zr Tb Tb Zr Nd Nd Zr Zr Zr Zr Nd Tb Zr Nd Tb Zr, Cm, ×4, 27.08, +16.9
Nd Nd Zr Zr Zr Zr Nd Nd Zr Tb Tb Zr Nd Nd Zr Zr Zr Zr Tb Nd Zr Tb Tb Zr Nd Nd Zr Zr Zr Zr Nd Nd Zr Tb Tb Zr Nd Nd Zr Zr Zr Zr Nd Nd Zr Nd Tb Zr, P2, ×4, 27.08, +17.4
Nd Nd Zr Zr Tb Zr Nd Nd Zr Tb Tb Zr Nd Nd Zr Zr Zr Zr Nd Nd Zr Tb Zr Zr Nd Nd Zr Zr Zr Zr Nd Nd Zr Tb Tb Zr Nd Nd Zr Zr Zr Zr Nd Nd Zr Tb Tb Zr, P2, ×4, 27.02, +19.0
Nd Nd Zr Zr Zr Zr Nd Nd Zr Tb Nd Zr Nd Nd Zr Zr Zr Zr Nd Nd Zr Tb Tb Zr Nd Nd Zr Zr Zr Zr Tb Nd Zr Tb Nd Zr Nd Tb Zr Zr Zr Zr Nd Nd Zr Tb Tb Zr, Cm, ×4, 27.09, +18.2
Nd Nd Zr Zr Zr Zr Nd Nd Zr Tb Tb Zr Nd Tb Zr Zr Zr Zr Nd Nd Zr Nd Tb Zr Nd Tb Zr Zr Zr Zr Nd Nd Zr Tb Tb Zr Nd Nd Zr Zr Zr Zr Nd Nd Zr Nd Tb Zr, Cmm2, ×2, 27.10, +18.4
Nd Nd Zr Zr Zr Zr Nd Tb Zr Nd Tb Zr Nd Tb Zr Zr Zr Zr Nd Nd Zr Tb Tb Zr Nd Nd Zr Zr Zr Zr Nd Nd Zr Nd Nd Zr Nd Tb Zr Zr Zr Zr Nd Nd Zr Tb Tb Zr, P2, ×4, 27.09, +18.6
Nd Tb Zr Zr Zr Zr Nd Nd Zr Tb Tb Zr Nd Nd Zr Zr Zr Zr Nd Nd Zr Tb Nd Zr Nd Nd Zr Zr Zr Zr Nd Nd Zr Tb Tb Zr Nd Nd Zr Zr Zr Zr Nd Nd Zr Tb Tb Zr, Cm, ×4, 27.09, +17.1
Nd Nd Zr Zr Zr Zr Nd Nd Zr Tb Tb Zr Nd Nd Zr Zr Zr Zr Tb Nd Zr Tb Tb Zr Nd Nd Zr Zr Zr Zr Nd Nd Zr Nd Tb Zr Nd Nd Zr Zr Zr Zr Nd Nd Zr Tb Tb Zr, P2, ×4, 27.08, +17.4
Nd Nd Zr Zr Zr Zr Nd Tb Zr Nd Tb Zr Tb Nd Zr Zr Zr Zr Nd Nd Zr Tb Tb Zr Nd Nd Zr Zr Zr Zr Nd Nd Zr Tb Tb Zr Nd Nd Zr Zr Zr Zr Nd Nd Zr Nd Tb Zr, Cm, ×4, 27.08, +18.8
Tb Nd Zr Zr Zr Zr Nd Nd Zr Tb Tb Zr Nd Nd Zr Zr Zr Zr Nd Nd Zr Tb Tb Zr Nd Nd Zr Zr Zr Zr Nd Nd Zr Nd Tb Zr Nd Nd Zr Zr Zr Zr Nd Nd Zr Tb Tb Zr, Cmm2, ×2, 27.08, +17.0
Nd Nd Zr Zr Zr Zr Nd Nd Zr Tb Tb Zr Nd Tb Zr Zr Zr Zr Nd Nd Zr Nd Tb Zr Nd Nd Zr Zr Zr Zr Nd Nd Zr Nd Tb Zr Tb Nd Zr Zr Zr Zr Nd Nd Zr Tb Tb Zr, P2, ×4, 27.09, +18.8
Nd Nd Zr Zr Zr Zr Nd Tb Zr Nd Tb Zr Nd Nd Zr Zr Zr Zr Nd Nd Zr Nd Tb Zr Nd Nd Zr Zr Zr Zr Nd Tb Zr Nd Tb Zr Nd Tb Zr Zr Zr Zr Nd Nd Zr Tb Tb Zr, P2, ×4, 27.09, +18.6
Nd Nd Zr Zr Zr Zr Nd Nd Zr Nd Tb Zr Nd Tb Zr Zr Zr Zr Nd Nd Zr Tb Tb Zr Nd Nd Zr Zr Zr Zr Nd Nd Zr Tb Tb Zr Nd Nd Zr Zr Zr Zr Nd Nd Zr Tb Tb Zr, P2, ×4, 27.08, +16.3
Nd Nd Zr Zr Zr Zr Nd Nd Zr Tb Tb Zr Nd Nd Zr Zr Zr Zr Nd Nd Zr Tb Tb Zr Tb Nd Zr Zr Zr Zr Nd Nd Zr Tb Tb Zr Nd Nd Zr Zr Zr Zr Nd Nd Zr Nd Tb Zr, Cmm2, ×2, 27.09, +17.0
Nd Nd Zr Zr Zr Zr Nd Nd Zr Tb Tb Zr Nd Nd Zr Zr Zr Zr Nd Nd Zr Tb Tb Zr Nd Tb Zr Zr Zr Zr Nd Tb Zr Tb Nd Zr Nd Nd Zr Zr Zr Zr Nd Nd Zr Nd Tb Zr, ×8, 27.09, +18.7
Nd Nd Zr Zr Zr Zr Nd Nd Zr Nd Tb Zr Nd Nd Zr Zr Zr Zr Nd Nd Zr Tb Tb Zr Nd Tb Zr Zr Zr Zr Nd Nd Zr Tb Tb Zr Nd Nd Zr Zr Zr Zr Nd Nd Zr Tb Tb Zr, P2, ×4, 27.09, +17.2
Nd Nd Zr Zr Zr Zr Nd Nd Zr Tb Tb Zr Nd Tb Zr Zr Zr Zr Nd Nd Zr Tb Tb Zr Nd Nd Zr Zr Zr Zr Nd Tb Zr Tb Nd Zr Nd Nd Zr Zr Zr Zr Nd Nd Zr Nd Tb Zr, ×8, 27.10, +18.6
Nd Nd Zr Zr Zr Zr Nd Nd Zr Tb Nd Zr Nd Nd Zr Zr Zr Zr Nd Nd Zr Tb Tb Zr Nd Tb Zr Zr Zr Zr Nd Nd Zr Tb Tb Zr Nd Tb Zr Zr Zr Zr Nd Nd Zr Nd Tb Zr, ×8, 27.09, +18.7
Nd Nd Zr Zr Zr Zr Nd Nd Zr Tb Nd Zr Nd Tb Zr Zr Zr Zr Nd Nd Zr Tb Nd Zr Nd Nd Zr Zr Zr Zr Nd Nd Zr Tb Tb Zr Nd Tb Zr Zr Zr Zr Nd Nd Zr Tb Tb Zr, Cmm2, ×2, 27.09, +17.4
Nd Nd Zr Zr Zr Zr Nd Nd Zr Tb Tb Zr Nd Nd Zr Zr Zr Zr Nd Nd Zr Tb Nd Zr Tb Nd Zr Zr Zr Zr Nd Nd Zr Tb Tb Zr Nd Nd Zr Zr Zr Zr Nd Nd Zr Tb Tb Zr, Cm, ×4, 27.09, +17.3
Nd Nd Zr Zr Zr Zr Nd Tb Zr Tb Tb Zr Nd Nd Zr Zr Zr Zr Nd Tb Zr Nd Tb Zr Nd Nd Zr Zr Zr Zr Nd Tb Zr Nd Tb Zr Nd Nd Zr Zr Zr Zr Nd Nd Zr Nd Tb Zr, Cm, ×4, 27.09, +18.6
Nd Nd Zr Zr Zr Zr Nd Nd Zr Tb Tb Zr Nd Nd Zr Zr Zr Zr Nd Nd Zr Nd Tb Zr Nd Nd Zr Zr Zr Zr Nd Tb Zr Nd Tb Zr Nd Nd Zr Zr Zr Zr Nd Tb Zr Tb Tb Zr, Cm, ×4, 27.08, +18.4
Nd Nd Zr Zr Zr Zr Nd Nd Zr Nd Tb Zr Tb Nd Zr Zr Zr Zr Nd Nd Zr Tb Tb Zr Nd Nd Zr Zr Zr Zr Nd Nd Zr Tb Tb Zr Nd Nd Zr Zr Zr Zr Nd Nd Zr Tb Tb Zr, Cmm2, ×2, 27.09, +17.3
Nd Nd Zr Zr Zr Zr Nd Nd Zr Tb Tb Zr Nd Nd Zr Zr Zr Zr Nd Nd Zr Tb Tb Zr Nd Nd Zr Zr Zr Zr Nd Nd Zr Nd Nd Zr Nd Tb Zr Zr Zr Zr Nd Tb Zr Tb Tb Zr, ×8, 27.08, +18.4
Nd Tb Zr Zr Zr Zr Nd Nd Zr Tb Tb Zr Nd Nd Zr Zr Zr Zr Nd Nd Zr Nd Tb Zr Nd Nd Zr Zr Zr Zr Nd Nd Zr Tb Tb Zr Nd Tb Zr Zr Zr Zr Nd Nd Zr Tb Nd Zr, ×8, 27.10, +19.1
Nd Nd Zr Zr Zr Zr Nd Nd Zr Nd Tb Zr Nd Nd Zr Zr Zr Zr Nd Nd Zr Tb Tb Zr Tb Tb Zr Zr Zr Zr Nd Nd Zr Tb Nd Zr Nd Nd Zr Zr Zr Zr Nd Nd Zr Tb Tb Zr, ×8, 27.09, +19.1
Nd Nd Zr Zr Zr Zr Nd Nd Zr Tb Zr Zr Nd Nd Zr Zr Zr Zr Nd Nd Zr Tb Tb Zr Nd Nd Zr Zr Zr Zr Nd Nd Zr Tb Tb Zr Nd Nd Zr Zr Tb Zr Nd Nd Zr Tb Tb Zr, P2, ×4, 27.04, +19.2
Nd Nd Zr Zr Zr Zr Tb Nd Zr Tb Tb Zr Nd Nd Zr Zr Zr Zr Nd Nd Zr Nd Tb Zr Nd Nd Zr Zr Zr Zr Nd Nd Zr Tb Tb Zr Nd Nd Zr Zr Zr Zr Nd Nd Zr Tb Tb Zr, Cm, ×4, 27.09, +17.4
Nd Nd Zr Zr Zr Zr Nd Nd Zr Nd Tb Zr Nd Nd Zr Zr Zr Zr Nd Nd Zr Tb Tb Zr Nd Nd Zr Zr Zr Zr Nd Nd Zr Tb Tb Zr Nd Nd Zr Zr Zr Zr Nd Tb Zr Tb Tb Zr, Cm, ×4, 27.08, +16.9
Tb Nd Zr Zr Zr Zr Nd Nd Zr Nd Tb Zr Nd Nd Zr Zr Zr Zr Nd Nd Zr Tb Tb Zr Nd Nd Zr Zr Zr Zr Nd Nd Zr Tb Tb Zr Nd Nd Zr Zr Zr Zr Nd Nd Zr Tb Tb Zr, Cmm2, ×2, 27.09, +17.1
Nd Nd Zr Zr Zr Zr Nd Nd Zr Tb Tb Zr Nd Nd Zr Zr Zr Zr Nd Nd Zr Nd Tb Zr Nd Nd Zr Zr Zr Zr Nd Tb Zr Tb Tb Zr Tb Nd Zr Zr Zr Zr Nd Nd Zr Nd Tb Zr, Cm, ×4, 27.09, +18.2
Nd Tb Zr Zr Zr Zr Nd Tb Zr Tb Tb Zr Nd Nd Zr Zr Zr Zr Nd Nd Zr Nd Tb Zr Nd Nd Zr Zr Zr Zr Nd Nd Zr Tb Nd Zr Nd Nd Zr Zr Zr Zr Nd Nd Zr Tb Tb Zr, ×8, 27.09, +18.7
Nd Nd Zr Zr Zr Zr Nd Nd Zr Tb Tb Zr Nd Nd Zr Zr Zr Zr Nd Nd Zr Tb Tb Zr Nd Nd Zr Zr Zr Zr Nd Nd Zr Tb Nd Zr Tb Tb Zr Zr Zr Zr Nd Nd Zr Nd Tb Zr, ×8, 27.09, +19.0
Nd Nd Zr Zr Zr Zr Nd Nd Zr Tb Tb Zr Nd Nd Zr Zr Zr Zr Nd Nd Zr Tb Tb Zr Nd Nd Zr Zr Zr Zr Nd Nd Zr Tb Nd Zr Nd Tb Zr Zr Zr Zr Nd Nd Zr Tb Tb Zr, Cm, ×4, 27.08, +16.2
Nd Nd Zr Zr Zr Zr Nd Nd Zr Tb Tb Zr Nd Nd Zr Zr Tb Zr Nd Nd Zr Zr Tb Zr Nd Nd Zr Zr Zr Zr Nd Nd Zr Tb Tb Zr Nd Nd Zr Zr Zr Zr Nd Nd Zr Tb Tb Zr, Cm, ×4, 27.04, +19.2
Nd Nd Zr Zr Zr Zr Nd Tb Zr Tb Nd Zr Nd Nd Zr Zr Zr Zr Nd Nd Zr Tb Tb Zr Tb Nd Zr Zr Zr Zr Nd Nd Zr Nd Tb Zr Nd Nd Zr Zr Zr Zr Nd Nd Zr Tb Tb Zr, ×8, 27.10, +19.1
Nd Nd Zr Zr Zr Zr Nd Nd Zr Tb Tb Zr Nd Nd Zr Zr Zr Zr Nd Nd Zr Nd Tb Zr Nd Nd Zr Zr Zr Zr Nd Tb Zr Tb Tb Zr Nd Nd Zr Zr Zr Zr Nd Nd Zr Tb Tb Zr, Cm, ×4, 27.08, +16.2
Nd Tb Zr Zr Zr Zr Nd Nd Zr Nd Tb Zr Nd Nd Zr Zr Zr Zr Nd Nd Zr Tb Tb Zr Nd Nd Zr Zr Zr Zr Nd Nd Zr Nd Tb Zr Nd Tb Zr Zr Zr Zr Nd Nd Zr Tb Tb Zr, Cmm2, ×2, 27.09, +18.4
Nd Nd Zr Zr Zr Zr Nd Nd Zr Nd Tb Zr Nd Nd Zr Zr Zr Zr Nd Nd Zr Tb Tb Zr Tb Tb Zr Zr Zr Zr Nd Nd Zr Nd Tb Zr Nd Nd Zr Zr Zr Zr Nd Nd Zr Tb Tb Zr, P2, ×4, 27.10, +19.0
Nd Nd Zr Zr Zr Zr Nd Nd Zr Tb Nd Zr Nd Nd Zr Zr Zr Zr Nd Nd Zr Tb Tb Zr Tb Nd Zr Zr Zr Zr Nd Nd Zr Tb Nd Zr Nd Nd Zr Zr Zr Zr Tb Nd Zr Tb Tb Zr, P2, ×4, 27.09, +18.8
Nd Nd Zr Zr Zr Zr Nd Nd Zr Tb Tb Zr Nd Nd Zr Zr Zr Zr Nd Nd Zr Nd Tb Zr Tb Nd Zr Zr Zr Zr Nd Nd Zr Tb Tb Zr Nd Nd Zr Zr Zr Zr Nd Nd Zr Tb Tb Zr, Cmm2, ×2, 27.09, +17.0
Nd Nd Zr Zr Zr Zr Tb Nd Zr Nd Tb Zr Nd Nd Zr Zr Zr Zr Nd Nd Zr Tb Tb Zr Nd Nd Zr Zr Zr Zr Nd Nd Zr Tb Tb Zr Nd Nd Zr Zr Zr Zr Nd Nd Zr Tb Tb Zr, Cm, ×4, 27.09, +17.3
Nd Nd Zr Zr Zr Zr Nd Nd Zr Nd Tb Zr Tb Nd Zr Zr Zr Zr Nd Nd Zr Tb Tb Zr Nd Nd Zr Zr Zr Zr Nd Tb Zr Nd Tb Zr Nd Nd Zr Zr Zr Zr Nd Nd Zr Tb Tb Zr, Cm, ×4, 27.08, +18.3
Nd Tb Zr Zr Zr Zr Nd Nd Zr Tb Nd Zr Nd Nd Zr Zr Zr Zr Nd Nd Zr Tb Tb Zr Nd Nd Zr Zr Zr Zr Nd Nd Zr Tb Tb Zr Nd Nd Zr Zr Zr Zr Nd Nd Zr Tb Tb Zr, Cm, ×4, 27.09, +16.8
Nd Nd Zr Zr Zr Zr Nd Nd Zr Tb Tb Zr Nd Nd Zr Zr Zr Zr Nd Nd Zr Tb Tb Zr Nd Nd Zr Zr Zr Zr Nd Tb Zr Nd Tb Zr Nd Tb Zr Zr Zr Zr Nd Nd Zr Tb Nd Zr, ×8, 27.09, +18.2
Nd Nd Zr Zr Zr Zr Nd Nd Zr Nd Nd Zr Tb Tb Zr Zr Zr Zr Nd Nd Zr Tb Tb Zr Nd Nd Zr Zr Zr Zr Nd Nd Zr Nd Nd Zr Tb Tb Zr Zr Zr Zr Nd Nd Zr Tb Tb Zr, Pmm2, ×1, 27.09, +19.1
Nd Nd Zr Zr Zr Zr Nd Tb Zr Tb Nd Zr Nd Nd Zr Zr Zr Zr Nd Nd Zr Tb Tb Zr Nd Nd Zr Zr Zr Zr Nd Nd Zr Nd Tb Zr Nd Nd Zr Zr Zr Zr Nd Tb Zr Tb Tb Zr, ×8, 27.09, +18.9
Nd Nd Zr Zr Zr Zr Tb Tb Zr Nd Tb Zr Nd Nd Zr Zr Zr Zr Nd Nd Zr Nd Tb Zr Nd Nd Zr Zr Zr Zr Nd Tb Zr Nd Tb Zr Nd Nd Zr Zr Zr Zr Nd Nd Zr Tb Tb Zr, Cm, ×4, 27.09, +18.3
Nd Nd Zr Zr Zr Zr Nd Nd Zr Nd Nd Zr Tb Tb Zr Zr Zr Zr Nd Nd Zr Tb Tb Zr Nd Nd Zr Zr Zr Zr Nd Nd Zr Nd Tb Zr Nd Tb Zr Zr Zr Zr Nd Nd Zr Tb Tb Zr, Cm, ×4, 27.09, +18.4
Nd Nd Zr Zr Zr Zr Nd Nd Zr Tb Nd Zr Tb Nd Zr Zr Zr Zr Nd Nd Zr Tb Tb Zr Nd Nd Zr Zr Zr Zr Nd Nd Zr Tb Nd Zr Nd Tb Zr Zr Zr Zr Nd Nd Zr Tb Tb Zr, P2, ×4, 27.09, +17.9
Nd Nd Zr Zr Zr Zr Tb Nd Zr Tb Tb Zr Nd Nd Zr Zr Zr Zr Nd Nd Zr Nd Tb Zr Nd Nd Zr Zr Zr Zr Nd Tb Zr Nd Tb Zr Nd Nd Zr Zr Zr Zr Nd Nd Zr Tb Tb Zr, ×8, 27.09, +18.5
Nd Nd Zr Zr Zr Zr Nd Nd Zr Nd Tb Zr Nd Nd Zr Zr Zr Zr Nd Nd Zr Tb Tb Zr Tb Nd Zr Zr Zr Zr Nd Tb Zr Nd Tb Zr Nd Nd Zr Zr Zr Zr Nd Nd Zr Tb Tb Zr, Cm, ×4, 27.09, +18.2
Nd Nd Zr Zr Zr Zr Tb Nd Zr Tb Tb Zr Nd Nd Zr Zr Zr Zr Nd Nd Zr Tb Nd Zr Nd Nd Zr Zr Zr Zr Nd Nd Zr Tb Tb Zr Nd Nd Zr Zr Zr Zr Nd Nd Zr Tb Tb Zr, Cmm2, ×2, 27.09, +17.7
Nd Nd Zr Zr Zr Zr Nd Tb Zr Nd Tb Zr Nd Nd Zr Zr Zr Zr Nd Nd Zr Nd Tb Zr Nd Nd Zr Zr Zr Zr Nd Tb Zr Tb Tb Zr Nd Nd Zr Zr Zr Zr Nd Nd Zr Tb Tb Zr, Cmm2, ×2, 27.08, +17.0
Nd Tb Zr Zr Zr Zr Nd Nd Zr Tb Nd Zr Nd Nd Zr Zr Zr Zr Nd Nd Zr Tb Tb Zr Tb Nd Zr Zr Zr Zr Nd Nd Zr Tb Nd Zr Nd Nd Zr Zr Zr Zr Nd Nd Zr Tb Tb Zr, P2, ×4, 27.09, +18.2
Nd Nd Zr Zr Zr Zr Nd Nd Zr Tb Nd Zr Nd Nd Zr Zr Zr Zr Nd Tb Zr Tb Tb Zr Nd Nd Zr Zr Zr Zr Nd Nd Zr Tb Nd Zr Nd Nd Zr Zr Zr Zr Nd Tb Zr Tb Tb Zr, Pmm2, ×1, 27.08, +18.2
Nd Nd Zr Zr Zr Zr Nd Tb Zr Tb Tb Zr Nd Nd Zr Zr Zr Zr Nd Nd Zr Nd Tb Zr Nd Nd Zr Zr Zr Zr Nd Nd Zr Nd Tb Zr Nd Tb Zr Zr Zr Zr Nd Nd Zr Tb Tb Zr, ×8, 27.09, +18.2
Nd Nd Zr Zr Zr Zr Tb Nd Zr Tb Tb Zr Nd Nd Zr Zr Zr Zr Nd Nd Zr Nd Tb Zr Nd Nd Zr Zr Zr Zr Nd Tb Zr Tb Tb Zr Nd Nd Zr Zr Zr Zr Nd Nd Zr Nd Tb Zr, P2, ×4, 27.09, +17.9

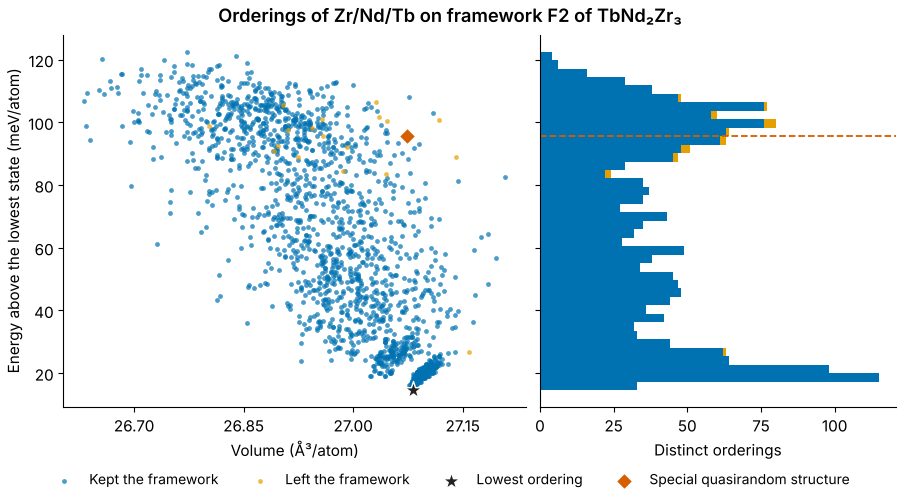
A sample of 1,773 orderings of Zr/Nd/Tb in the 48-atom cell of framework F2, weighted towards low energies, lies from +14.6 to +122.6 meV/atom once relaxed. The special quasirandom structure lies at +95.7. In 19 the atoms left the framework.
